# The orderings of Nb2V6SnO21 on framework F3

The nominal charges in Nb2V6SnO21 are Nb +5, V +5, Sn +2 and O -2. This lists ways in which its elements can be arranged on one framework, each relaxed, atoms and cell together. These energies come from a learned interatomic potential, not from DFT, and are for static structures at zero pressure.

Framework F3 was taken from state S2296. In its cell of 60 atoms, V, Nb and Sn share sites, which gives 278460 arrangements. With the shared sites taken as alike it has space group Cc, and 3 symmetry operations map the cell on itself. 1531 distinct ones were relaxed. A lattice cluster expansion proposed most of them, by importance sampling, but every energy is the potential's own.

The mean cell, in Å and degrees: a 8.663, b 9.411, c 9.569, α 79.3, β 66.0, γ 63.7
Its other atoms, in fractional coordinates:
O 0.612 0.939 0.797
O 0.288 0.685 0.618
O 0.717 0.030 0.975
O 0.715 0.611 0.835
O 0.716 0.172 0.690
O 0.602 0.782 0.082
O 0.938 0.884 0.560
O 0.727 0.473 0.126
O 0.060 0.563 0.588
O 0.940 0.757 0.844
O 0.953 0.170 0.981
O 0.272 0.974 0.029
O 0.045 0.432 0.866
O 0.392 0.664 0.071
O 0.948 0.605 0.130
O 0.623 0.351 0.950
O 0.055 0.692 0.310
O 0.047 0.278 0.170
O 0.050 0.841 0.024
O 0.941 0.450 0.412
O 0.271 0.552 0.893
O 0.057 0.141 0.458
O 0.396 0.232 0.926
O 0.277 0.421 0.176
O 0.283 0.840 0.316
O 0.604 0.643 0.362
O 0.372 0.099 0.200
O 0.725 0.334 0.402
O 0.280 0.273 0.461
O 0.957 0.018 0.284
O 0.386 0.363 0.639
O 0.377 0.945 0.506
O 0.382 0.507 0.356
O 0.272 0.115 0.747
O 0.604 0.218 0.226
O 0.390 0.806 0.791
O 0.725 0.899 0.261
O 0.608 0.090 0.510
O 0.618 0.510 0.645
O 0.944 0.304 0.695
O 0.705 0.766 0.535
O 0.058 0.997 0.738
The shared sites:
1 0.792 0.833 0.078
2 0.134 0.994 0.917
3 0.179 0.566 0.732
4 0.871 0.951 0.742
5 0.852 0.392 0.901
6 0.531 0.788 0.903
7 0.124 0.500 0.412
8 0.466 0.661 0.250
9 0.506 0.236 0.059
10 0.203 0.616 0.078
11 0.183 0.060 0.241
12 0.864 0.453 0.235
13 0.463 0.164 0.739
14 0.803 0.326 0.578
15 0.845 0.901 0.399
16 0.538 0.283 0.408
17 0.517 0.724 0.574
18 0.196 0.124 0.570

Each line gives the elements on the shared sites in that order, the space group before relaxing if it isn't P1, the number of arrangements that symmetry makes the same as this one, the relaxed volume in Å³/atom, and the energy in meV per atom above the lowest state of Nb2V6SnO21 that the search found. These are the 100 lowest of the 1531, in no order.

Sn Nb V V V V V V V Nb V V Nb Nb V Sn V V, ×3, 10.69, +15.3
Sn Nb V V V V V Nb V Nb V V V Nb V Sn V V, ×3, 10.70, +15.9
Sn V V V V V V V Nb V V V Nb Nb V Sn V Nb, ×3, 10.70, +14.9
V Nb V Sn V V Sn Nb V V V Nb Nb V V V V V, ×3, 10.71, +16.2
Sn Nb V V V V V V V V V V Nb Nb V Sn Nb V, ×3, 10.70, +16.2
V V V Sn V V Nb Nb V Sn V Nb V V V Nb V V, ×3, 10.72, +15.4
Nb Sn V V V V V Nb V Nb V Sn V V V Nb V V, ×3, 10.69, +15.1
V V V Nb V V V V Nb Sn V V Sn V V Nb V Nb, ×3, 10.69, +15.7
Nb Nb V Sn V V Sn V V V V Nb Nb V V V V V, ×3, 10.70, +14.8
Sn V V V V V V Nb V V V V Nb Nb V Sn V Nb, ×3, 10.71, +15.2
Nb V V V V Nb V Nb V V Nb Sn V V V V V Sn, ×3, 10.67, +16.0
Nb V V Sn V Nb V V V V V Nb V V V Sn V Nb, ×3, 10.71, +16.1
V Nb V V V V Nb Nb Nb Sn V V Sn V V V V V, ×3, 10.69, +15.8
V Nb V V Nb Sn Nb V V V V V Nb Sn V V V V, ×3, 10.68, +15.2
Sn V V V V Nb V V V V V V Nb Nb V Sn V Nb, ×3, 10.72, +14.2
V V V Sn V Nb Sn V V Nb V Nb V V V V V Nb, ×3, 10.71, +15.7
V Nb V V V V Nb Sn V V V V Nb Nb V V V Sn, ×3, 10.69, +15.6
V V V Nb V V V Nb V Sn V V Sn Nb V Nb V V, ×3, 10.70, +15.8
Sn V V V V V V Nb V Nb V V Nb Nb V Sn V V, ×3, 10.69, +15.8
V V V Sn V Nb Sn V V Nb V Nb V V V Nb V V, ×3, 10.71, +15.6
Sn V V V V Nb V V V V V V V Nb Nb Sn V Nb, ×3, 10.70, +15.9
Sn V V Nb V Nb V V V V V V V Nb V Sn V Nb, ×3, 10.72, +14.7
V V V Sn V V Sn Nb V Nb V Nb V V V Nb V V, ×3, 10.72, +15.6
Nb Nb V Sn V Nb Sn V V V V V Nb V V V V V, ×3, 10.71, +14.8
Nb V V V V V Nb Nb Nb Sn V V Sn V V V V V, ×3, 10.69, +15.6
V V V V V V V Nb V Sn V Nb Sn Nb V Nb V V, ×3, 10.71, +15.8
Sn V V V V V V V V V V V Nb Nb Nb Sn V Nb, ×3, 10.70, +15.5
Sn V V Nb V V V V V V V V Nb Nb V Sn V Nb, ×3, 10.71, +15.8
Nb Sn V V V V Nb Nb V V V Sn Nb V V V V V, ×3, 10.70, +15.0
Sn Nb V V V V V V V V V V Nb Nb V Sn V Nb, ×3, 10.71, +14.9
Nb V V Sn V V Sn Nb V V V Nb Nb V V V V V, ×3, 10.70, +16.2
Sn V V V V V V V Nb Nb V V Nb Nb V Sn V V, ×3, 10.69, +15.1
V V V Nb V Sn V V V Nb V V Nb Sn V V V Nb, ×3, 10.69, +16.1
Nb V V V V V V Sn V V Nb Nb V Nb V V V Sn, ×3, 10.68, +16.1
Nb V V Sn V Nb Sn Nb V V V Nb V V V V V V, ×3, 10.71, +15.9
Nb V V Sn V Nb Sn V V V V Nb Nb V V V V V, ×3, 10.70, +15.8
V V Nb V V V V V Nb Sn V V Sn Nb V Nb V V, ×3, 10.68, +15.9
Sn Nb V V V V V V Nb V V V Nb V Nb Sn V V, ×3, 10.66, +16.2
Sn Nb V Nb V V V V Nb V V V Nb V V Sn V V, ×3, 10.69, +16.2
V V Nb V V V V Nb Nb Sn V V Sn V V Nb V V, ×3, 10.67, +15.5
Nb Sn V V V V Nb Nb V Nb V Sn V V V V V V, ×3, 10.70, +15.5
V V V V V V Nb Nb Nb Sn V V Sn Nb V V V V, ×3, 10.68, +15.1
Sn Nb V V V V V V Nb V V V V Nb Nb Sn V V, ×3, 10.67, +15.3
Nb Sn V V V V Nb V V Nb V Sn Nb V V V V V, ×3, 10.70, +16.0
Sn Nb V Nb V V V V Nb V V V V Nb V Sn V V, ×3, 10.69, +15.1
Sn Nb V V V V Nb V V V V V Nb Nb V Sn V V, ×3, 10.69, +14.2
V Nb V Nb V Sn V Nb V Nb V V V Sn V V V V, ×3, 10.69, +16.1
Nb Sn V V Nb V V Nb V V V Sn V V V Nb V V, ×3, 10.69, +14.9
Nb Nb V Sn V V Sn V V Nb V V Nb V V V V V, ×3, 10.68, +16.1
V V V V V V V Nb Nb Sn V V Nb Nb V Sn V V, ×3, 10.68, +16.1
V Nb V Sn V V Sn Nb V V V V Nb Nb V V V V, ×3, 10.70, +15.6
Nb Nb V Sn V V Sn Nb V Nb V V V V V V V V, ×3, 10.70, +14.8
Nb Nb V Sn V V Sn V V V V Nb V V V V V Nb, ×3, 10.70, +15.0
Nb V V V V V V Sn V V V Nb V Nb V Nb V Sn, ×3, 10.69, +15.6
Sn V V V V Nb V V Nb V V V Nb Nb V Sn V V, ×3, 10.70, +15.1
Sn Nb V Nb V V V Nb V V V V V Nb V Sn V V, ×3, 10.70, +14.9
V V V Nb V V V V V Sn V Nb Nb Nb V Sn V V, ×3, 10.70, +16.1
Sn Nb V V V V Nb V Nb V V V V Nb V Sn V V, ×3, 10.68, +15.9
Sn V V V V V Nb V V V V Nb Nb Nb V Sn V V, ×3, 10.69, +16.1
Nb Sn V V Nb V V Nb V V V Sn V Nb V V V V, ×3, 10.68, +15.7
Nb V V V V Sn Nb V V V V V Nb Sn V V V Nb, ×3, 10.70, +16.2
V Nb V V Nb Sn V V V V V V Nb Sn V V Nb V, ×3, 10.66, +15.8
Sn Nb V V V V V V V V V Nb Nb Nb V Sn V V, ×3, 10.70, +15.7
Nb Nb V Sn V V Sn Nb V V V V V Nb V V V V, ×3, 10.70, +13.8
V V V Sn V V V V V Sn V Nb Nb Nb V Nb V V, ×3, 10.70, +15.6
Nb V V V V V V V Nb Sn V V Nb Nb V Sn V V, ×3, 10.69, +15.7
Sn Nb V V V V V Nb V V V Nb V Nb V Sn V V, ×3, 10.71, +15.7
Nb V V Sn V V Sn Nb V Nb V Nb V V V V V V, ×3, 10.71, +15.5
Nb Nb V Sn V V Sn V V V V V Nb Nb V V V V, ×3, 10.69, +15.0
Sn Nb V V V Nb V V V V V V V Nb Nb Sn V V, ×3, 10.69, +16.2
Sn V V V V V V Nb Nb V V V Nb Nb V Sn V V, ×3, 10.69, +14.4
Sn V V Nb V Nb V V V V V V Nb V V Sn V Nb, ×3, 10.71, +15.4
V V V Nb V Nb V Nb V V V Sn V V V Nb V Sn, ×3, 10.71, +16.2
Sn Nb V V V Nb V Nb V V V V V Nb V Sn V V, ×3, 10.71, +15.3
Nb Sn V V V V V Nb V V V Sn Nb V V Nb V V, ×3, 10.70, +15.2
Sn V V V V V V V Nb V V V Nb Nb Nb Sn V V, ×3, 10.68, +14.0
Nb V V Sn V Nb Sn V V V V Nb V V V V V Nb, ×3, 10.70, +15.6
Sn Nb V V V Nb V V V V V V Nb Nb V Sn V V, ×3, 10.71, +13.7
Nb Sn V V V Nb V V V Nb V Sn Nb V V V V V, ×3, 10.69, +15.3
V Nb V Sn V V Sn Nb V Nb V Nb V V V V V V, ×3, 10.72, +14.3
Sn V V Nb V Nb V V Nb V V V V Nb V Sn V V, ×3, 10.69, +16.0
V Nb V V V Sn Nb Nb V V V V V Sn V V V Nb, ×3, 10.69, +16.2
Nb Nb V Sn V V Sn V V V V Nb V Nb V V V V, ×3, 10.70, +14.6
V V V V V Sn Nb V V V Nb Nb Nb V V V V Sn, ×3, 10.70, +15.9
V Nb V V V Sn Nb V V V V V Nb Sn V V V Nb, ×3, 10.69, +15.3
Sn V V V V V V V Nb V V Nb Nb Nb V Sn V V, ×3, 10.68, +15.2
V Nb V Sn V V Sn Nb V V V V V Nb Nb V V V, ×3, 10.68, +15.3
Nb Nb V Sn V Nb Sn V V V V V V V V V V Nb, ×3, 10.71, +15.9
Sn V V V V V Nb V Nb V V V Nb Nb V Sn V V, ×3, 10.69, +14.4
V V V Nb V V V V V Sn V Nb Nb V V Sn V Nb, ×3, 10.71, +15.9
Sn V V Nb V Nb Nb V V V V V V V V Sn V Nb, ×3, 10.70, +15.9
Sn Nb V Nb V Nb V V V V V V V V V Sn V Nb, ×3, 10.72, +15.7
V Nb Nb Sn V V Sn Nb V V V V V Nb V V V V, ×3, 10.68, +16.0
Sn V V V V V V Nb V V V Nb Nb Nb V Sn V V, ×3, 10.71, +15.1
V V V Nb Nb Nb V V V Nb V Sn V V V V V Sn, ×3, 10.71, +16.2
V V Nb V V V Nb Nb V Sn V V Sn V V Nb V V, ×3, 10.68, +15.6
Nb Sn V V V V V Nb V V V Sn Nb Nb V V V V, ×3, 10.69, +14.8
Sn Nb V V V V V V Nb V V V Nb Nb V Sn V V, ×3, 10.69, +13.6
Sn V V Nb V Nb V Nb V V V V V Nb V Sn V V, ×3, 10.70, +15.4
Sn Nb V Nb V V Nb V V V V V V Nb V Sn V V, ×3, 10.69, +15.7

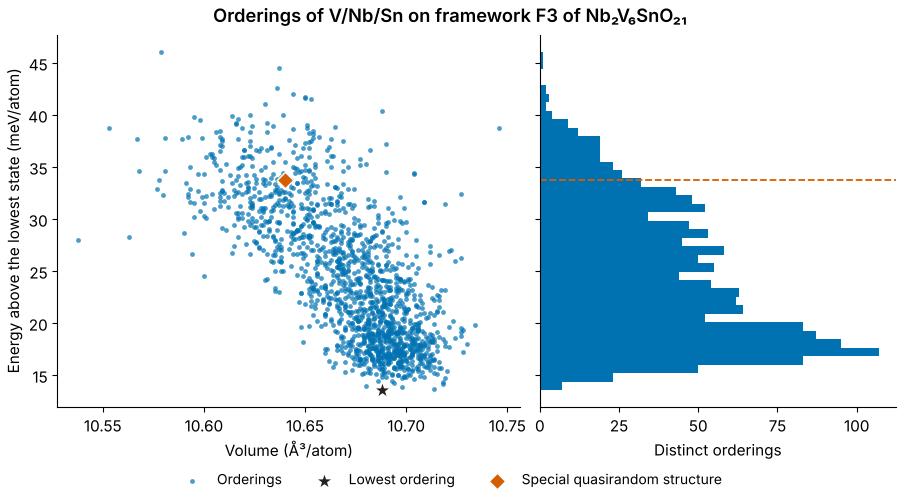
A sample of 1,531 orderings of V/Nb/Sn in the 60-atom cell of framework F3, weighted towards low energies, lies from +13.6 to +46.1 meV/atom once relaxed. The special quasirandom structure lies at +33.8.
